# The orderings of Th4Sc2Pd2O13 on framework F2

The nominal charges in Th4Sc2Pd2O13 are Th +4, Sc +3, Pd +2 and O -2. This lists ways in which its elements can be arranged on one framework, each relaxed, atoms and cell together. These energies come from the open learned potential PET-OMat (pet-omat-s v1.0.0), an open potential that learned PBE, not from DFT, and are for static structures at zero pressure.

Framework F2 was taken from state S4. In its cell of 42 atoms, Sc and Th share sites, which gives 495 arrangements. With the shared sites taken as alike it has space group P-1, and 2 symmetry operations map the cell on itself. Symmetry leaves 255 distinct ones, and all were relaxed.

The mean cell, in Å and degrees: a 3.892, b 12.250, c 12.743, α 86.8, β 98.9, γ 99.1
Its other atoms, in fractional coordinates:
Pd 0.998 0.499 0.000
Pd 0.556 0.266 0.375
Pd 0.453 0.734 0.627
Pd 0.500 0.999 0.499
O 0.829 0.033 0.639
O 0.681 0.219 0.236
O 0.229 0.619 0.907
O 0.051 0.453 0.601
O 0.066 0.307 0.779
O 0.917 0.923 0.834
O 0.451 0.174 0.707
O 0.455 0.308 0.517
O 0.767 0.380 0.094
O 0.121 0.212 0.983
O 0.684 0.438 0.866
O 0.517 0.065 0.904
O 0.647 0.600 0.710
O 0.314 0.560 0.134
O 0.317 0.782 0.764
O 0.770 0.138 0.443
O 0.477 0.934 0.097
O 0.550 0.824 0.294
O 0.363 0.403 0.297
O 0.931 0.694 0.217
O 0.852 0.788 0.014
O 0.234 0.860 0.556
O 0.570 0.690 0.486
O 0.170 0.967 0.360
O 0.960 0.552 0.397
O 0.080 0.078 0.164
The shared sites:
1 0.172 0.264 0.146
2 0.164 0.494 0.770
3 0.999 0.001 0.000
4 0.577 0.249 0.868
5 0.378 0.978 0.737
6 0.926 0.226 0.613
7 0.621 0.020 0.263
8 0.835 0.737 0.854
9 0.504 0.501 0.498
10 0.057 0.771 0.388
11 0.834 0.508 0.229
12 0.423 0.750 0.130

Each line gives the elements on the shared sites in that order, the space group before relaxing if it isn't P1, the number of arrangements that symmetry makes the same as this one, the relaxed volume in Å³/atom, and the energy in meV per atom above the lowest state of Th4Sc2Pd2O13 that the search found. These are the 100 lowest of the 255, in no order.

Sc Th Th Th Th Th Th Th Sc Th Sc Sc, ×2, 13.98, +47.2
Sc Sc Th Sc Th Th Th Th Th Sc Th Th, ×2, 14.07, +34.8
Th Th Th Th Th Sc Sc Sc Th Th Sc Th, ×2, 14.04, +36.7
Sc Th Sc Th Th Th Th Sc Th Sc Th Th, ×2, 14.07, +37.1
Sc Sc Th Th Th Sc Th Th Sc Th Th Th, ×2, 13.99, +48.9
Th Sc Th Th Th Th Sc Sc Th Th Th Sc, ×2, 14.03, +45.8
Th Sc Th Th Th Sc Th Sc Th Th Sc Th, ×2, 13.87, +26.6
Th Sc Th Th Th Th Th Sc Sc Th Sc Th, ×2, 13.87, +28.6
Sc Sc Th Th Sc Th Sc Th Th Th Th Th, ×2, 14.01, +44.4
Sc Th Th Sc Th Sc Th Th Th Th Th Sc, ×2, 14.26, +52.8
Th Th Th Sc Th Th Sc Sc Sc Th Th Th, ×2, 14.12, +50.9
Sc Sc Th Sc Th Th Th Th Th Th Sc Th, ×2, 13.94, +27.3
Sc Th Sc Th Th Th Th Sc Th Th Sc Th, ×2, 13.82, +17.0
Sc Th Th Th Th Sc Th Th Th Th Sc Sc, ×2, 14.08, +50.6
Th Th Sc Th Th Sc Th Sc Th Th Sc Th, ×2, 14.07, +29.3
Sc Th Th Th Th Th Th Sc Sc Th Th Sc, ×2, 13.94, +25.0
Th Sc Th Sc Th Sc Th Th Th Th Sc Th, ×2, 13.89, +43.3
Th Sc Th Th Th Th Sc Th Th Th Sc Sc, ×2, 14.00, +36.7
Sc Sc Th Th Th Th Th Sc Th Sc Th Th, ×2, 13.93, +19.1
Th Sc Th Th Sc Th Th Th Th Th Sc Sc, ×2, 14.05, +40.8
Sc Th Th Sc Sc Th Th Sc Th Th Th Th, ×2, 13.95, +29.8
Th Sc Th Th Th Sc Th Th Th Sc Sc Th, ×1, 13.99, +53.3
Sc Sc Th Th Th Th Th Sc Th Th Sc Th, ×1, 13.71, +3.8
Sc Sc Sc Th Th Th Sc Th Th Th Th Th, ×2, 14.08, +33.0
Sc Sc Sc Th Sc Th Th Th Th Th Th Th, ×2, 14.00, +35.8
Th Th Th Sc Sc Th Th Th Sc Th Sc Th, ×2, 14.12, +46.0
Sc Th Th Sc Th Th Sc Sc Th Th Th Th, ×2, 14.14, +39.2
Th Sc Th Sc Th Th Th Th Sc Th Sc Th, ×2, 14.02, +40.1
Sc Sc Th Sc Th Th Th Sc Th Th Th Th, ×2, 13.87, +22.2
Th Th Sc Th Th Th Th Sc Sc Th Sc Th, ×2, 14.00, +36.1
Th Sc Th Th Th Sc Th Th Th Th Sc Sc, ×2, 13.99, +40.9
Th Sc Sc Th Th Th Th Sc Th Th Sc Th, ×2, 13.82, +25.6
Sc Th Th Th Th Th Th Sc Sc Th Sc Th, ×2, 13.84, +13.8
Sc Th Th Th Th Sc Th Sc Th Sc Th Th, ×1, 14.23, +46.6
Sc Th Th Th Th Th Th Sc Sc Sc Th Th, ×2, 14.02, +45.7
Th Sc Th Sc Th Th Th Th Sc Th Th Sc, ×2, 14.04, +43.3
Sc Th Sc Th Th Th Th Th Th Th Sc Sc, ×2, 14.04, +46.2
Sc Th Th Sc Th Sc Th Sc Th Th Th Th, ×2, 13.98, +32.0
Sc Sc Sc Th Th Sc Th Th Th Th Th Th, ×2, 13.97, +44.4
Sc Sc Th Th Th Th Th Th Th Sc Th Sc, ×2, 14.01, +26.2
Sc Sc Th Th Sc Th Th Th Sc Th Th Th, ×2, 13.97, +35.5
Sc Sc Th Th Th Th Sc Th Sc Th Th Th, ×2, 14.01, +33.1
Th Sc Sc Sc Th Th Th Th Th Th Sc Th, ×2, 13.99, +38.5
Sc Th Sc Th Th Th Th Sc Th Th Th Sc, ×2, 13.97, +27.8
Sc Th Th Th Th Th Sc Th Th Th Sc Sc, ×2, 14.19, +50.2
Sc Th Th Th Sc Th Th Th Th Th Sc Sc, ×2, 14.04, +45.8
Sc Sc Th Sc Th Th Th Th Th Th Th Sc, ×2, 14.03, +25.7
Th Th Th Th Th Sc Th Sc Sc Th Sc Th, ×2, 14.03, +43.1
Sc Sc Th Th Th Th Th Th Th Th Sc Sc, ×2, 13.85, +20.0
Sc Sc Th Th Th Sc Sc Th Th Th Th Th, ×2, 14.03, +45.0
Sc Sc Th Th Sc Sc Th Th Th Th Th Th, ×2, 13.92, +51.9
Th Sc Th Th Th Th Th Sc Sc Th Th Sc, ×2, 14.00, +50.8
Sc Th Th Th Sc Sc Th Sc Th Th Th Th, ×2, 13.99, +37.8
Sc Th Th Th Th Sc Sc Sc Th Th Th Th, ×2, 14.07, +48.9
Th Sc Th Th Th Sc Th Th Sc Th Sc Th, ×2, 13.81, +46.6
Sc Th Th Sc Th Th Th Sc Th Th Th Sc, ×1, 14.09, +29.2
Sc Sc Th Th Th Sc Th Sc Th Th Th Th, ×2, 13.90, +24.6
Th Th Sc Sc Th Th Th Sc Th Th Sc Th, ×2, 13.95, +25.9
Sc Th Th Th Sc Th Th Sc Sc Th Th Th, ×2, 14.02, +32.1
Sc Sc Th Sc Th Sc Th Th Th Th Th Th, ×2, 13.97, +41.6
Sc Sc Th Th Th Sc Th Th Th Th Sc Th, ×2, 13.74, +33.5
Th Th Th Sc Th Th Th Sc Sc Th Th Sc, ×2, 14.15, +49.9
Sc Sc Th Th Th Th Sc Th Th Th Th Sc, ×2, 14.02, +24.2
Sc Sc Th Th Sc Th Th Th Th Th Th Sc, ×2, 13.95, +29.8
Sc Th Th Sc Th Th Th Th Th Th Sc Sc, ×2, 14.12, +43.5
Sc Sc Th Th Th Sc Th Th Th Sc Th Th, ×2, 13.96, +47.0
Sc Th Th Sc Sc Th Th Th Sc Th Th Th, ×2, 14.13, +49.6
Th Sc Sc Th Sc Th Th Th Th Th Sc Th, ×2, 13.97, +50.0
Sc Sc Th Sc Th Th Th Th Sc Th Th Th, ×2, 14.03, +33.3
Sc Th Th Th Sc Th Th Th Sc Th Sc Th, ×2, 13.98, +46.8
Sc Th Sc Th Th Th Th Sc Sc Th Th Th, ×1, 13.96, +30.0
Th Sc Sc Th Th Th Th Th Sc Th Sc Th, ×1, 13.92, +47.0
Sc Sc Th Th Sc Th Th Th Th Th Sc Th, ×2, 13.81, +28.2
Sc Sc Th Th Th Th Sc Th Th Th Sc Th, ×2, 13.83, +27.7
Sc Sc Th Th Th Sc Th Th Th Th Th Sc, ×2, 13.92, +35.2
Sc Th Sc Th Sc Th Th Sc Th Th Th Th, ×2, 13.99, +34.6
Sc Sc Th Sc Th Th Sc Th Th Th Th Th, ×2, 14.12, +38.1
Sc Sc Th Sc Sc Th Th Th Th Th Th Th, ×2, 13.95, +34.3
Sc Sc Th Th Th Th Th Th Sc Th Th Sc, ×2, 13.94, +22.3
Th Th Th Sc Th Th Sc Sc Th Th Th Sc, ×2, 14.11, +49.3
Th Sc Th Th Sc Sc Th Sc Th Th Th Th, ×2, 14.24, +53.6
Th Sc Sc Th Th Sc Th Th Th Th Sc Th, ×2, 13.98, +50.3
Sc Sc Th Th Th Th Sc Th Th Sc Th Th, ×2, 13.94, +32.9
Th Sc Sc Th Th Th Sc Th Th Th Th Sc, ×2, 14.18, +52.7
Sc Sc Th Th Th Th Sc Sc Th Th Th Th, ×2, 13.89, +17.1
Th Sc Th Th Sc Th Th Th Sc Th Sc Th, ×2, 13.93, +42.5
Sc Th Th Sc Th Th Th Sc Th Th Sc Th, ×2, 13.91, +16.5
Sc Sc Th Th Sc Th Th Sc Th Th Th Th, ×2, 13.87, +19.3
Th Sc Th Sc Th Th Sc Th Sc Th Th Th, ×2, 14.13, +54.3
Sc Th Th Th Sc Th Sc Sc Th Th Th Th, ×1, 13.93, +36.2
Sc Th Sc Th Sc Th Th Th Th Th Sc Th, ×2, 14.03, +51.5
Th Sc Th Sc Th Th Th Th Th Sc Th Sc, ×2, 14.08, +49.0
Sc Sc Sc Sc Th Th Th Th Th Th Th Th, ×2, 14.00, +34.4
Th Sc Th Sc Th Th Th Th Th Th Sc Sc, ×1, 13.96, +31.1
Th Th Th Sc Sc Th Th Th Th Th Sc Sc, ×2, 14.11, +44.4
Th Sc Th Th Th Sc Sc Th Th Th Sc Th, ×2, 13.90, +46.6
Sc Th Th Sc Th Th Th Sc Th Sc Th Th, ×2, 14.08, +41.3
Th Sc Th Th Sc Sc Th Th Th Th Sc Th, ×2, 13.96, +49.2
Th Th Th Sc Th Th Sc Th Th Th Sc Sc, ×2, 14.08, +52.9
Th Th Sc Sc Th Th Th Sc Th Th Th Sc, ×2, 14.12, +54.1

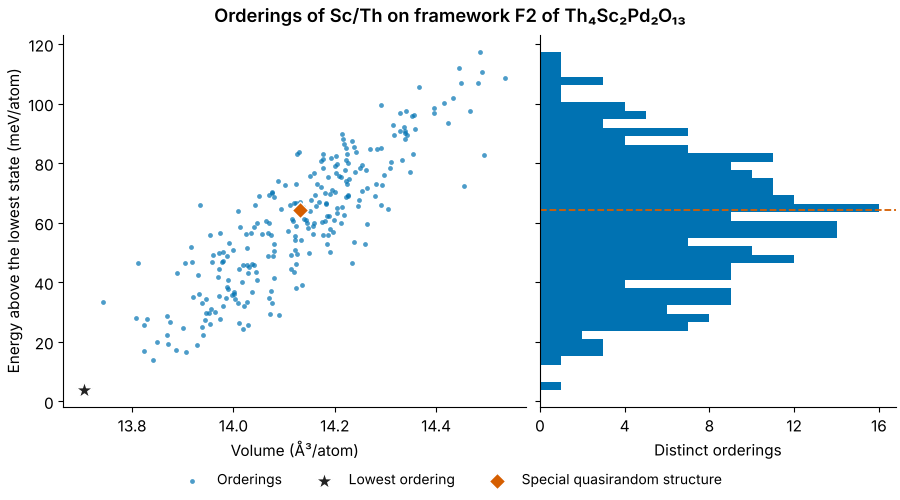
The 255 distinct orderings of Sc/Th in the 42-atom cell of framework F2 lie from +3.8 to +117.5 meV/atom once relaxed. The special quasirandom structure lies at +64.2. The mean over all arrangements is +60.4.
